# Powder patterns and thermal motion: Cs5K5Rb6Tl5Au6Cl18F9, polymorph S9

DFT here is VASP in r²SCAN+rVV10.

The nominal charges in Cs5K5Rb6Tl5Au6Cl18F9 are Cs +1, K +1, Rb +1, Tl +1, Au +1, Cl -1 and F -1.

The phonons here are calculated in the learned interatomic potential that was used for the structure search.

A powder pattern is how a laboratory would recognise the phase. The lines' places follow from the cell by Bragg's law, λ = 2d sin θ, and their strengths from the structure factor F = Σ f·exp(−2π² g·U·g)·exp(2πi g·r), summed over the atoms. Here g is the reciprocal vector of length 1/d, r an atom's place, U its tensor of mean square displacements, and f its scattering strength. For X-rays f starts at the atomic number and falls with sin θ/λ, and for neutrons it's a fixed length, which doesn't grow with the atomic number. Both come from standard tables for neutral, natural atoms. The wavelength is set to λ = 1.5406 Å (copper Kα₁) throughout.

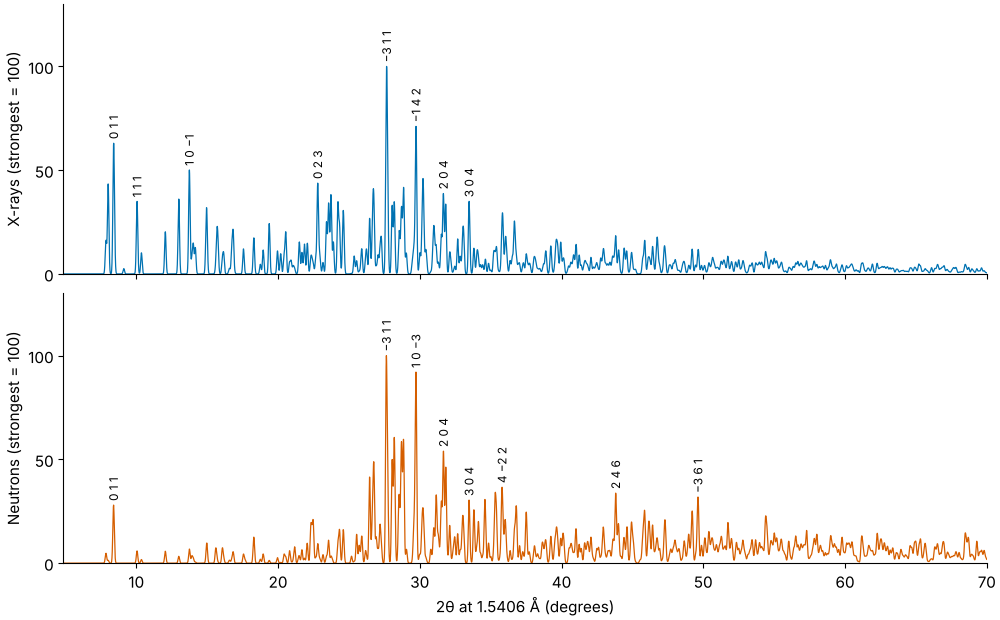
The calculated powder pattern of S9, for X-rays (top) and neutrons (bottom). Lines are given a full width of 0.12°, and some strong peaks are labelled, in the conventional cell of S9, by the reflection that adds the most at their top.

## Polymorph S9

DFT's static cell, in P1, has a = 11.853, b = 12.537 and c = 12.627 Å, with α = 62.7°, β = 69.3° and γ = 88.0°. The thermal strain comes from the learned potential's phonons in twelve strained cells. To first order it is the elastic compliance times Σ E·γ/V, where E is a mode's energy with its zero-point part, γ its Grüneisen tensor and V the volume. At 300 K that gives 0.95%, 1.77% and 0.84% along a, b and c. The cell then has a = 11.965, b = 12.759 and c = 12.732 Å, with α = 63.0°, β = 68.6° and γ = 87.6°, which is 3.4% larger in volume. The fractional coordinates are left as DFT's.

### Thermal motion

An atom of mass m has U = Σ E·e·e*/(m·ω²), averaged over the mesh's wave vectors and summed over the branches, where E is a mode's energy with its zero-point part and e the atom's part of its eigenvector. These come from the learned potential's harmonic phonons, on a mesh of 6×6×8. A finite mesh misses a little of the longest waves' motion. At 300 K the distinct sites have the following, in Å², with B = 8π²U for the mean.

| Element and Wyckoff letter | x | y | z | Least U | Middle | Greatest | Mean U | B |
| --- | --- | --- | --- | --- | --- | --- | --- | --- |
| F a | 0.3873 | 0.2980 | 0.5380 | 0.0343 | 0.0411 | 0.0502 | 0.0419 | 3.31 |
| F a | 0.9679 | 0.7493 | 0.2282 | 0.0261 | 0.0403 | 0.0898 | 0.0521 | 4.11 |
| F a | 0.3818 | 0.4193 | 0.7579 | 0.0393 | 0.0550 | 0.1035 | 0.0660 | 5.21 |
| F a | 0.4306 | 0.1179 | 0.9980 | 0.0299 | 0.0354 | 0.0481 | 0.0378 | 2.99 |
| F a | 0.7961 | 0.5781 | 0.5050 | 0.0282 | 0.0312 | 0.0491 | 0.0362 | 2.86 |
| F a | 0.3389 | 0.7257 | 0.2884 | 0.0327 | 0.0395 | 0.0758 | 0.0493 | 3.89 |
| F a | 0.6310 | 0.3228 | 0.8069 | 0.0254 | 0.0365 | 0.0422 | 0.0347 | 2.74 |
| F a | 0.8110 | 0.2964 | 0.2549 | 0.0259 | 0.0377 | 0.0478 | 0.0371 | 2.93 |
| F a | 0.5893 | 0.5640 | 0.3798 | 0.0246 | 0.0333 | 0.0595 | 0.0391 | 3.09 |
| Cl a | 0.1983 | 0.8675 | 0.8381 | 0.0357 | 0.0439 | 0.1000 | 0.0599 | 4.73 |
| Cl a | 0.7975 | 0.9538 | 0.4428 | 0.0325 | 0.0352 | 0.0391 | 0.0356 | 2.81 |
| Cl a | 0.6030 | 0.6504 | 0.7340 | 0.0367 | 0.0571 | 0.1100 | 0.0679 | 5.36 |
| Cl a | 0.7433 | 0.3905 | 0.9803 | 0.0296 | 0.0431 | 0.1264 | 0.0664 | 5.24 |
| Cl a | 0.1591 | 0.3955 | 0.1578 | 0.0382 | 0.0485 | 0.0841 | 0.0570 | 4.50 |
| Cl a | 0.1204 | 0.0353 | 0.1528 | 0.0386 | 0.0456 | 0.0835 | 0.0559 | 4.41 |
| Cl a | 0.0698 | 0.4937 | 0.4557 | 0.0262 | 0.0371 | 0.0545 | 0.0393 | 3.10 |
| Cl a | 0.4464 | 0.4961 | 0.1747 | 0.0334 | 0.0389 | 0.0551 | 0.0425 | 3.35 |
| Cl a | 0.9313 | 0.1203 | 0.7219 | 0.0404 | 0.0520 | 0.1049 | 0.0658 | 5.19 |
| Cl a | 0.5120 | 0.8711 | 0.9166 | 0.0280 | 0.0359 | 0.0651 | 0.0430 | 3.40 |
| Cl a | 0.1064 | 0.9799 | 0.4814 | 0.0332 | 0.0404 | 0.0600 | 0.0445 | 3.52 |
| Cl a | 0.8358 | 0.7163 | 0.0336 | 0.0390 | 0.0467 | 0.0808 | 0.0555 | 4.38 |
| Cl a | 0.0859 | 0.3292 | 0.8674 | 0.0493 | 0.0589 | 0.0852 | 0.0645 | 5.09 |
| Cl a | 0.4456 | 0.1138 | 0.3513 | 0.0410 | 0.0499 | 0.0600 | 0.0503 | 3.97 |
| Cl a | 0.3897 | 0.7603 | 0.5345 | 0.0383 | 0.0460 | 0.0500 | 0.0448 | 3.54 |
| Cl a | 0.6805 | 0.9623 | 0.1333 | 0.0294 | 0.0316 | 0.0517 | 0.0376 | 2.97 |
| Cl a | 0.9761 | 0.6317 | 0.7294 | 0.0339 | 0.0429 | 0.0597 | 0.0455 | 3.59 |
| Cl a | 0.6581 | 0.1904 | 0.5976 | 0.0259 | 0.0457 | 0.0485 | 0.0400 | 3.16 |
| K a | 0.8411 | 0.4396 | 0.7010 | 0.0261 | 0.0374 | 0.0682 | 0.0439 | 3.46 |
| K a | 0.6452 | 0.1010 | 0.8777 | 0.0251 | 0.0317 | 0.0393 | 0.0320 | 2.53 |
| K a | 0.5624 | 0.7196 | 0.1689 | 0.0256 | 0.0310 | 0.0595 | 0.0387 | 3.06 |
| K a | 0.5990 | 0.3627 | 0.3557 | 0.0250 | 0.0345 | 0.0529 | 0.0375 | 2.96 |
| K a | 0.5900 | 0.4297 | 0.6044 | 0.0228 | 0.0415 | 0.0567 | 0.0403 | 3.18 |
| Rb a | 0.8539 | 0.1448 | 0.1480 | 0.0312 | 0.0344 | 0.0391 | 0.0349 | 2.76 |
| Rb a | 0.9993 | 0.7649 | 0.4230 | 0.0278 | 0.0327 | 0.0556 | 0.0387 | 3.06 |
| Rb a | 0.9522 | 0.4885 | 0.0322 | 0.0301 | 0.0408 | 0.0475 | 0.0394 | 3.11 |
| Rb a | 0.3646 | 0.9518 | 0.2441 | 0.0277 | 0.0435 | 0.0549 | 0.0420 | 3.32 |
| Rb a | 0.6774 | 0.7530 | 0.3991 | 0.0266 | 0.0320 | 0.0633 | 0.0406 | 3.21 |
| Rb a | 0.3281 | 0.5175 | 0.5034 | 0.0302 | 0.0336 | 0.0455 | 0.0364 | 2.88 |
| Cs a | 0.2141 | 0.2577 | 0.4486 | 0.0308 | 0.0352 | 0.0392 | 0.0351 | 2.77 |
| Cs a | 0.5036 | 0.9487 | 0.6262 | 0.0323 | 0.0365 | 0.0557 | 0.0415 | 3.28 |
| Cs a | 0.2364 | 0.6990 | 0.1346 | 0.0293 | 0.0347 | 0.0752 | 0.0464 | 3.66 |
| Cs a | 0.8022 | 0.8557 | 0.7459 | 0.0347 | 0.0431 | 0.0795 | 0.0525 | 4.14 |
| Cs a | 0.3285 | 0.1554 | 0.8108 | 0.0330 | 0.0386 | 0.0498 | 0.0405 | 3.19 |
| Au a | 0.1512 | 0.9211 | 0.6612 | 0.0306 | 0.0347 | 0.0400 | 0.0351 | 2.77 |
| Au a | 0.5202 | 0.5720 | 0.9547 | 0.0336 | 0.0376 | 0.0563 | 0.0425 | 3.36 |
| Au a | 0.1465 | 0.2150 | 0.1538 | 0.0304 | 0.0331 | 0.0812 | 0.0482 | 3.81 |
| Au a | 0.0095 | 0.2206 | 0.7983 | 0.0310 | 0.0349 | 0.0742 | 0.0467 | 3.69 |
| Au a | 0.5861 | 0.2525 | 0.1582 | 0.0262 | 0.0346 | 0.0566 | 0.0391 | 3.09 |
| Au a | 0.1816 | 0.6986 | 0.6385 | 0.0283 | 0.0331 | 0.0447 | 0.0354 | 2.79 |
| Tl a | 0.3124 | 0.5563 | 0.8347 | 0.0341 | 0.0358 | 0.1104 | 0.0601 | 4.74 |
| Tl a | 0.4512 | 0.3132 | 0.9725 | 0.0282 | 0.0315 | 0.0395 | 0.0331 | 2.61 |
| Tl a | 0.8879 | 0.5371 | 0.3290 | 0.0278 | 0.0391 | 0.0553 | 0.0407 | 3.22 |
| Tl a | 0.8955 | 0.1932 | 0.4144 | 0.0262 | 0.0375 | 0.0413 | 0.0350 | 2.76 |
| Tl a | 0.9521 | 0.9135 | 0.0279 | 0.0289 | 0.0379 | 0.0469 | 0.0379 | 2.99 |

| T (K) | Mean U of F | Mean U of Cl | Mean U of K | Mean U of Rb | Mean U of Cs | Mean U of Au | Mean U of Tl |
| --- | --- | --- | --- | --- | --- | --- | --- |
| 0 | 0.0064 | 0.0052 | 0.0045 | 0.0034 | 0.0030 | 0.0024 | 0.0024 |
| 100 | 0.0162 | 0.0179 | 0.0137 | 0.0133 | 0.0147 | 0.0139 | 0.0140 |
| 200 | 0.0298 | 0.0342 | 0.0259 | 0.0259 | 0.0289 | 0.0275 | 0.0276 |
| 300 | 0.0438 | 0.0509 | 0.0385 | 0.0387 | 0.0432 | 0.0412 | 0.0414 |
| 400 | 0.0580 | 0.0676 | 0.0511 | 0.0515 | 0.0575 | 0.0548 | 0.0551 |
| 600 | 0.0865 | 0.1012 | 0.0764 | 0.0771 | 0.0862 | 0.0822 | 0.0826 |
| 900 | 0.1295 | 0.1516 | 0.1145 | 0.1156 | 0.1293 | 0.1233 | 0.1239 |

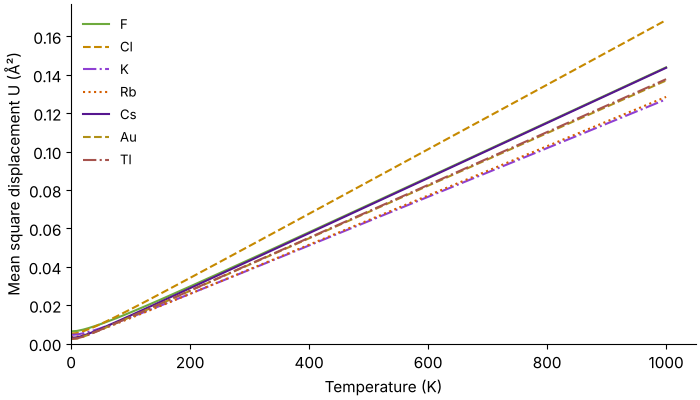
The harmonic mean square displacement along one direction in S9, averaged over directions and over each element's atoms. What remains at 0 K is zero-point motion.

### The strongest X-ray line, worked through

For −3 1 1, d = 3.2253 Å, so 2θ = 27.64° and sin θ/λ = 0.1550 per Å. Each element's sum is over its atoms in the calculated cell of 54, and holds their phases and thermal factors.

| Element | f (electrons) | Sum, real part | Imaginary part |
| --- | --- | --- | --- |
| F | 7.48 | 3.366 | 0.350 |
| Cl | 13.43 | 6.175 | 3.942 |
| K | 15.09 | 1.232 | 0.970 |
| Rb | 31.44 | 2.028 | 0.492 |
| Cs | 46.95 | 3.599 | 2.141 |
| Au | 70.98 | 3.010 | −1.626 |
| Tl | 72.49 | 1.855 | 0.785 |

Adding f times each sum gives |F| = 719.0 electrons. The line's strength is |F|² times the number of equivalent reflections, 2, times the Lorentz and polarisation factor (1 + cos²2θ)/(sin²θ·cos θ) = 32.2. Neutrons have the same form without the factor 1 + cos²2θ.

### Lines

From 2θ = 3.1° to 70°, 968 distinct reflections reach 1% of the strongest for X-rays or for neutrons. These are the 150 strongest. Reflections that overlap are listed apart.

| h k l | d (Å) | 2θ (°) | Equivalents | X-ray F (electrons) | X-ray strength (strongest = 100) | Neutron F (fm) | Neutron strength (strongest = 100) |
| --- | --- | --- | --- | --- | --- | --- | --- |
| 0 1 0 | 11.2374 | 7.86 | 2 | 99.7 | 25.2 | 11.2 | 5.5 |
| 1 0 0 | 11.0189 | 8.02 | 2 | 168.2 | 69.0 | 6.1 | 1.6 |
| 0 1 1 | 10.5226 | 8.40 | 2 | 196.4 | 85.7 | 28.7 | 31.5 |
| 0 0 1 | 10.4529 | 8.45 | 2 | 106.1 | 24.7 | 6.8 | 1.7 |
| 1 1 1 | 8.7901 | 10.05 | 2 | 190.0 | 55.8 | 16.0 | 6.8 |
| 1 −1 0 | 8.5294 | 10.36 | 2 | 105.7 | 16.2 | 9.0 | 2.0 |
| 1 1 0 | 7.3394 | 12.05 | 2 | 173.8 | 32.4 | 18.9 | 6.7 |
| −1 1 1 | 6.8053 | 13.00 | 2 | 250.3 | 57.6 | 15.4 | 3.8 |
| 1 0 −1 | 6.4385 | 13.74 | 2 | 288.7 | 68.4 | 20.8 | 6.2 |
| 1 −1 1 | 6.4278 | 13.77 | 2 | 123.9 | 12.6 | 11.1 | 1.8 |
| 0 2 1 | 6.3566 | 13.92 | 2 | 118.6 | 11.3 | 16.4 | 3.8 |
| 0 1 −1 | 6.3106 | 14.02 | 2 | 166.3 | 21.8 | 13.5 | 2.5 |
| 1 1 2 | 6.2469 | 14.17 | 2 | 160.7 | 19.9 | 6.9 | 0.7 |
| 0 1 2 | 5.9289 | 14.93 | 2 | 189.8 | 25.0 | 10.5 | 1.4 |
| 2 0 1 | 5.9102 | 14.98 | 2 | 214.7 | 31.8 | 29.2 | 10.4 |
| 1 0 2 | 5.6454 | 15.68 | 2 | 204.4 | 26.2 | 14.2 | 2.2 |
| 0 2 0 | 5.6187 | 15.76 | 2 | 183.0 | 20.8 | 4.7 | 0.2 |
| 2 0 0 | 5.5095 | 16.07 | 2 | 135.6 | 11.0 | 27.7 | 8.1 |
| 2 1 1 | 5.4779 | 16.17 | 2 | 156.1 | 14.4 | 15.3 | 2.5 |
| 1 2 2 | 5.2917 | 16.74 | 2 | 184.5 | 18.7 | 14.3 | 2.0 |
| 0 2 2 | 5.2613 | 16.84 | 2 | 230.4 | 28.8 | 24.6 | 5.8 |
| 2 1 2 | 5.0460 | 17.56 | 2 | 196.7 | 19.2 | 23.6 | 4.9 |
| 2 0 2 | 4.8441 | 18.30 | 2 | 217.4 | 21.6 | 35.4 | 10.3 |
| 2 1 0 | 4.6787 | 18.95 | 2 | 208.0 | 18.4 | 25.9 | 5.1 |
| −1 1 2 | 4.5766 | 19.38 | 2 | 308.8 | 38.7 | 14.4 | 1.5 |
| −2 1 1 | 4.4444 | 19.96 | 2 | 215.3 | 17.7 | 21.0 | 3.1 |
| 2 2 2 | 4.3950 | 20.19 | 2 | 204.1 | 15.6 | 7.9 | 0.4 |
| 1 −2 1 | 4.3197 | 20.54 | 2 | 293.8 | 31.1 | 22.5 | 3.3 |
| 2 0 −1 | 4.2423 | 20.92 | 2 | 167.0 | 9.7 | 9.7 | 0.6 |
| 1 2 3 | 4.1289 | 21.50 | 2 | 270.1 | 23.9 | 22.0 | 2.9 |
| 0 3 2 | 4.0948 | 21.69 | 2 | 226.4 | 16.5 | 35.7 | 7.5 |
| 0 1 −2 | 4.0620 | 21.86 | 2 | 269.1 | 22.9 | 21.7 | 2.7 |
| 2 −1 2 | 4.0227 | 22.08 | 2 | 223.7 | 15.5 | 27.1 | 4.2 |
| 3 0 1 | 3.9818 | 22.31 | 2 | 188.4 | 10.8 | 56.3 | 17.7 |
| 2 1 3 | 3.9675 | 22.39 | 2 | 170.8 | 8.8 | 47.4 | 12.4 |
| −1 3 1 | 3.9514 | 22.48 | 2 | 154.7 | 7.1 | 62.3 | 21.3 |
| 1 3 1 | 3.9213 | 22.66 | 2 | 189.6 | 10.6 | 23.5 | 3.0 |
| 0 2 3 | 3.8982 | 22.79 | 2 | 462.3 | 62.0 | 41.7 | 9.3 |
| 0 1 3 | 3.8875 | 22.86 | 2 | 228.3 | 15.0 | 23.9 | 3.0 |
| 2 −2 1 | 3.8707 | 22.96 | 2 | 208.3 | 12.4 | 19.9 | 2.1 |
| 3 1 2 | 3.7961 | 23.42 | 2 | 378.3 | 39.3 | 27.7 | 3.9 |
| 3 1 1 | 3.7748 | 23.55 | 2 | 266.9 | 19.3 | 40.0 | 8.0 |
| 3 0 2 | 3.7708 | 23.57 | 2 | 300.9 | 24.5 | 24.3 | 3.0 |
| 1 0 3 | 3.7688 | 23.59 | 2 | 214.3 | 12.4 | 21.8 | 2.4 |
| 0 3 0 | 3.7458 | 23.73 | 2 | 476.4 | 60.5 | 26.6 | 3.5 |
| 1 −3 0 | 3.7196 | 23.90 | 2 | 304.8 | 24.4 | 3.1 | 0.0 |
| 3 0 0 | 3.6730 | 24.21 | 2 | 310.9 | 24.7 | 18.8 | 1.7 |
| 2 2 0 | 3.6697 | 24.23 | 2 | 295.9 | 22.3 | 38.5 | 7.0 |
| 2 0 3 | 3.6537 | 24.34 | 2 | 356.0 | 32.1 | 57.2 | 15.4 |
| 2 1 −1 | 3.6192 | 24.58 | 2 | 349.9 | 30.3 | 40.7 | 7.7 |
| 1 2 −1 | 3.6109 | 24.63 | 2 | 329.0 | 26.7 | 34.1 | 5.3 |
| 0 3 3 | 3.5075 | 25.37 | 2 | 243.8 | 13.8 | 15.3 | 1.0 |
| 0 0 3 | 3.4843 | 25.54 | 2 | 210.7 | 10.1 | 61.2 | 16.1 |
| −2 1 2 | 3.4604 | 25.72 | 2 | 92.2 | 1.9 | 48.1 | 9.8 |
| 1 1 −2 | 3.4356 | 25.91 | 2 | 276.7 | 17.0 | 57.1 | 13.6 |
| −2 3 1 | 3.3660 | 26.46 | 2 | 212.0 | 9.5 | 76.6 | 23.5 |
| 2 3 3 | 3.3657 | 26.46 | 2 | 395.3 | 33.1 | 78.2 | 24.6 |
| 2 −3 0 | 3.3378 | 26.69 | 2 | 419.1 | 36.6 | 71.6 | 20.2 |
| 2 3 1 | 3.3290 | 26.76 | 2 | 451.6 | 42.3 | 97.6 | 37.4 |
| 1 −2 2 | 3.3261 | 26.78 | 2 | 155.8 | 5.0 | 55.9 | 12.3 |
| 3 −2 0 | 3.3087 | 26.93 | 2 | 163.1 | 5.4 | 60.3 | 14.1 |
| −1 1 3 | 3.2933 | 27.05 | 2 | 264.0 | 14.1 | 42.9 | 7.1 |
| 3 2 1 | 3.2769 | 27.19 | 2 | 293.1 | 17.2 | 72.7 | 20.1 |
| 3 2 3 | 3.2655 | 27.29 | 2 | 357.5 | 25.4 | 47.0 | 8.3 |
| −3 1 1 | 3.2253 | 27.64 | 2 | 719.0 | 100.0 | 164.5 | 100.0 |
| 3 −2 1 | 3.2212 | 27.67 | 2 | 297.0 | 17.0 | 44.4 | 7.2 |
| 2 0 −2 | 3.2193 | 27.69 | 2 | 464.0 | 41.5 | 28.9 | 3.1 |
| 2 −2 2 | 3.2139 | 27.74 | 2 | 493.6 | 46.8 | 103.8 | 39.5 |
| 0 4 2 | 3.1783 | 28.05 | 2 | 506.7 | 48.1 | 124.5 | 55.7 |
| 1 −1 3 | 3.1618 | 28.20 | 2 | 520.5 | 50.2 | 129.7 | 59.8 |
| 2 −1 3 | 3.1291 | 28.50 | 2 | 147.6 | 3.9 | 66.4 | 15.4 |
| −1 3 3 | 3.1236 | 28.55 | 2 | 330.0 | 19.7 | 62.1 | 13.4 |
| 2 2 4 | 3.1235 | 28.55 | 2 | 240.7 | 10.5 | 63.2 | 13.9 |
| 1 4 2 | 3.1099 | 28.68 | 2 | 327.9 | 19.2 | 93.6 | 30.2 |
| 0 4 1 | 3.1054 | 28.72 | 2 | 431.3 | 33.1 | 109.0 | 40.8 |
| −3 2 1 | 3.0917 | 28.85 | 2 | 571.2 | 57.6 | 135.5 | 62.4 |
| 2 1 4 | 3.0703 | 29.06 | 2 | 240.4 | 10.0 | 47.9 | 7.7 |
| 1 3 4 | 3.0185 | 29.57 | 2 | 289.8 | 14.1 | 59.5 | 11.5 |
| 1 4 3 | 3.0115 | 29.64 | 2 | 248.2 | 10.3 | 67.4 | 14.7 |
| 1 0 −3 | 3.0041 | 29.72 | 2 | 544.1 | 49.1 | 133.5 | 57.4 |
| −1 4 2 | 3.0007 | 29.75 | 2 | 645.4 | 68.9 | 127.8 | 52.4 |
| 2 2 −1 | 2.9754 | 30.01 | 2 | 306.9 | 15.3 | 32.5 | 3.3 |
| 4 0 1 | 2.9618 | 30.15 | 2 | 314.8 | 15.9 | 64.1 | 12.9 |
| 0 1 −3 | 2.9564 | 30.21 | 2 | 357.1 | 20.4 | 30.8 | 3.0 |
| 4 0 2 | 2.9551 | 30.22 | 2 | 410.7 | 27.0 | 73.0 | 16.6 |
| 1 4 1 | 2.9510 | 30.26 | 2 | 249.9 | 10.0 | 17.4 | 0.9 |
| 3 3 2 | 2.9483 | 30.29 | 2 | 320.6 | 16.4 | 60.4 | 11.3 |
| 4 1 2 | 2.9362 | 30.42 | 2 | 306.4 | 14.8 | 30.1 | 2.8 |
| 3 −2 2 | 2.8903 | 30.91 | 2 | 272.9 | 11.3 | 35.3 | 3.7 |
| 3 2 0 | 2.8837 | 30.99 | 2 | 234.8 | 8.4 | 61.9 | 11.4 |
| 4 −1 1 | 2.8830 | 30.99 | 2 | 361.4 | 19.8 | 43.6 | 5.7 |
| 3 2 4 | 2.8681 | 31.16 | 2 | 335.5 | 16.8 | 109.4 | 35.2 |
| 3 1 4 | 2.8544 | 31.31 | 2 | 240.6 | 8.6 | 65.9 | 12.7 |
| 2 4 2 | 2.8367 | 31.51 | 2 | 418.9 | 25.6 | 75.5 | 16.4 |
| 2 4 3 | 2.8351 | 31.53 | 2 | 160.0 | 3.7 | 76.5 | 16.8 |
| 1 −4 0 | 2.8250 | 31.65 | 2 | 355.2 | 18.3 | 55.0 | 8.7 |
| 2 0 4 | 2.8227 | 31.67 | 2 | 539.1 | 42.0 | 135.9 | 52.7 |
| 3 1 −1 | 2.8098 | 31.82 | 2 | 416.6 | 24.8 | 81.1 | 18.6 |
| 0 4 0 | 2.8094 | 31.83 | 2 | 300.9 | 12.9 | 46.2 | 6.0 |
| 4 1 3 | 2.8086 | 31.84 | 2 | 241.3 | 8.3 | 67.9 | 13.0 |
| 1 2 −2 | 2.8064 | 31.86 | 2 | 162.8 | 3.8 | 60.3 | 10.3 |
| 4 −1 2 | 2.7856 | 32.11 | 2 | 296.9 | 12.4 | 77.0 | 16.5 |
| 4 0 0 | 2.7547 | 32.48 | 2 | 163.2 | 3.6 | 60.6 | 10.0 |
| 4 0 3 | 2.7386 | 32.67 | 2 | 366.8 | 18.2 | 67.5 | 12.3 |
| −2 1 3 | 2.7247 | 32.84 | 2 | 310.0 | 12.8 | 49.9 | 6.6 |
| −3 2 2 | 2.7096 | 33.03 | 2 | 314.9 | 13.1 | 59.4 | 9.3 |
| 3 3 4 | 2.7094 | 33.03 | 2 | 279.1 | 10.3 | 31.8 | 2.7 |
| 3 −3 1 | 2.7039 | 33.10 | 2 | 407.9 | 21.9 | 69.1 | 12.6 |
| 3 0 4 | 2.6750 | 33.47 | 2 | 629.2 | 50.8 | 112.6 | 32.7 |
| 4 −2 1 | 2.6493 | 33.81 | 2 | 328.8 | 13.6 | 82.3 | 17.1 |
| 2 4 4 | 2.6459 | 33.85 | 2 | 216.1 | 5.8 | 64.9 | 10.6 |
| 2 −2 3 | 2.6244 | 34.14 | 2 | 275.5 | 9.3 | 84.6 | 17.8 |
| 4 2 1 | 2.5918 | 34.58 | 2 | 106.6 | 1.4 | 104.9 | 26.7 |
| 4 1 0 | 2.5877 | 34.64 | 2 | 273.9 | 8.9 | 75.4 | 13.8 |
| 3 0 −2 | 2.5722 | 34.85 | 2 | 263.8 | 8.2 | 68.4 | 11.2 |
| 0 5 2 | 2.5467 | 35.21 | 2 | 358.2 | 14.7 | 47.7 | 5.3 |
| −1 1 4 | 2.5403 | 35.30 | 2 | 298.5 | 10.2 | 88.0 | 18.1 |
| 3 4 3 | 2.5398 | 35.31 | 2 | 118.5 | 1.6 | 75.0 | 13.1 |
| 4 1 4 | 2.5330 | 35.41 | 2 | 318.2 | 11.5 | 72.1 | 12.1 |
| 4 −2 2 | 2.5073 | 35.78 | 2 | 438.7 | 21.3 | 119.2 | 32.4 |
| 2 3 5 | 2.5036 | 35.84 | 2 | 339.1 | 12.7 | 49.2 | 5.5 |
| 0 5 3 | 2.5020 | 35.86 | 2 | 358.0 | 14.1 | 45.0 | 4.6 |
| 3 4 2 | 2.4874 | 36.08 | 2 | 357.7 | 13.9 | 44.3 | 4.4 |
| −2 4 3 | 2.4495 | 36.66 | 2 | 401.2 | 16.9 | 50.5 | 5.6 |
| 3 3 0 | 2.4465 | 36.71 | 2 | 315.3 | 10.4 | 55.8 | 6.8 |
| 0 4 −1 | 2.4396 | 36.81 | 2 | 175.8 | 3.2 | 86.9 | 16.3 |
| 3 3 5 | 2.3954 | 37.52 | 2 | 254.0 | 6.4 | 94.7 | 18.7 |
| 4 3 1 | 2.2938 | 39.24 | 2 | 413.4 | 15.5 | 84.1 | 13.6 |
| 0 1 5 | 2.2557 | 39.93 | 2 | 381.4 | 12.7 | 66.9 | 8.4 |
| 3 4 5 | 2.2546 | 39.96 | 2 | 337.5 | 9.9 | 43.1 | 3.5 |
| 0 5 0 | 2.2475 | 40.09 | 2 | 310.3 | 8.3 | 86.1 | 13.8 |
| 5 2 2 | 2.2429 | 40.17 | 2 | 326.4 | 9.1 | 69.7 | 9.0 |
| 4 4 4 | 2.1975 | 41.04 | 2 | 340.1 | 9.5 | 52.1 | 4.8 |
| 3 0 −3 | 2.1462 | 42.07 | 2 | 359.0 | 10.0 | 60.8 | 6.3 |
| 2 4 6 | 2.0644 | 43.82 | 2 | 512.3 | 18.6 | 118.7 | 22.3 |
| 4 2 −1 | 2.0633 | 43.84 | 2 | 287.6 | 5.8 | 81.0 | 10.4 |
| 1 −5 1 | 2.0551 | 44.03 | 2 | 417.5 | 12.2 | 86.8 | 11.8 |
| 2 1 6 | 2.0157 | 44.93 | 2 | 272.1 | 4.9 | 79.6 | 9.6 |
| 6 1 3 | 1.9768 | 45.87 | 2 | 479.5 | 14.7 | 106.0 | 16.4 |
| −1 6 4 | 1.9639 | 46.19 | 2 | 316.6 | 6.3 | 90.1 | 11.7 |
| 5 2 0 | 1.9549 | 46.41 | 2 | 394.5 | 9.7 | 86.2 | 10.7 |
| 6 0 1 | 1.9417 | 46.75 | 2 | 459.5 | 12.9 | 39.3 | 2.2 |
| 5 4 3 | 1.9401 | 46.79 | 2 | 418.9 | 10.7 | 54.9 | 4.3 |
| −3 4 4 | 1.9226 | 47.24 | 2 | 423.6 | 10.7 | 41.8 | 2.4 |
| 6 1 4 | 1.9191 | 47.33 | 2 | 389.5 | 9.0 | 100.3 | 13.9 |
| 3 3 −2 | 1.8495 | 49.23 | 2 | 310.9 | 5.2 | 106.3 | 14.7 |
| −2 6 4 | 1.8366 | 49.60 | 2 | 194.3 | 2.0 | 84.6 | 9.2 |
| −3 6 1 | 1.8351 | 49.64 | 2 | 271.7 | 3.9 | 94.1 | 11.3 |
| 1 4 7 | 1.7656 | 51.73 | 2 | 427.4 | 8.9 | 117.3 | 16.4 |
| −4 1 4 | 1.6853 | 54.40 | 2 | 414.6 | 7.4 | 97.1 | 10.4 |

## Limits

As a test, six supercells were drawn from the harmonic phonons' own distribution of displacements, with zero-point motion. This is the rms force that the harmonic constants miss in them, as a share of the whole, at the first of 100, 300 and 600 K where it passes 40%. The test's supercell is smaller than the phonons', and has harmonic constants of its own. A large share need not shift an element's mean frequency much.

| T (K) | All atoms of S9 | F | Cl | K | Rb | Cs | Au | Tl |
| --- | --- | --- | --- | --- | --- | --- | --- | --- |
| 300 | 53% | 69% | 44% | 39% | 70% | 47% | 31% | 65% |

Texture, absorption, anomalous scattering and diffuse scattering are left out. In S9 53% of the rms force at 300 K isn't harmonic, so its values at that temperature and above are rough. No separate long-range electric term is added to the phonons, so the splitting of longitudinal from transverse optical modes is missing at Γ and rough near it.
